# The orderings of Na15TaVSbO15 on framework F4

The nominal charges in Na15TaVSbO15 are Na +1, Ta +5, V +5, Sb +5 and O -2. This lists ways in which its elements can be arranged on one framework, each relaxed, atoms and cell together. These energies come from a learned interatomic potential, not from DFT, and are for static structures at zero pressure.

Framework F4 was taken from state S464. In its cell of 33 atoms, Na, V, Sb and Ta share sites, which gives 4896 arrangements. With the shared sites taken as alike it has space group C2, and 2 symmetry operations map the cell on itself. 543 distinct ones were relaxed. A lattice cluster expansion proposed most of them, by importance sampling, but every energy is the potential's own. In 342 the atoms left the framework as they relaxed.

The mean cell, in Å and degrees: a 5.725, b 5.696, c 16.894, α 90.3, β 99.7, γ 59.6
Its other atoms, in fractional coordinates:
O 0.203 0.046 0.078
O 0.788 0.562 0.427
O 0.106 0.916 0.347
O 0.094 0.094 0.912
O 0.895 0.749 0.083
O 0.379 0.291 0.241
O 0.519 0.869 0.572
O 0.933 0.124 0.662
O 0.619 0.790 0.741
O 0.310 0.485 0.764
O 0.491 0.219 0.422
O 0.206 0.577 0.576
O 0.759 0.790 0.915
O 0.534 0.398 0.006
O 0.699 0.606 0.241
The shared sites:
1 0.697 0.478 0.839
2 0.175 0.215 0.495
3 0.317 0.651 0.158
4 0.553 0.145 0.665
5 0.818 0.855 0.502
6 0.512 0.781 0.002
7 0.636 0.968 0.171
8 0.136 0.407 0.997
9 0.375 0.124 0.835
10 0.925 0.502 0.668
11 0.461 0.937 0.329
12 0.011 0.811 0.828
13 0.998 0.340 0.165
14 0.092 0.558 0.330
15 0.494 0.540 0.494
16 0.877 0.038 0.998
17 0.278 0.782 0.667
18 0.722 0.307 0.331

Each line gives the elements on the shared sites in that order, the space group before relaxing if it isn't P1, the number of arrangements that symmetry makes the same as this one, the relaxed volume in Å³/atom, and the energy in meV per atom above the lowest state of Na15TaVSbO15 that the search found. These are the 100 lowest of the 543, in no order.

Na Na Na Sb Na Ta Na Na Na Na Na Na Na Na Na Na Na V, ×2, 13.50, +52.9
Na Na Na Na Na Na Na Na Na Na Na Na Na Sb Na Ta V Na, ×2, 13.46, +45.1
Na V Na Na Na Na Ta Na Na Na Na Sb Na Na Na Na Na Na, ×2, 13.87, +35.4, left the framework
Na Na Na Na Na Na Sb Na Na Na Na Ta Na Na V Na Na Na, ×2, 13.52, +60.3
Na Na Na Na Na Na Na V Na Na Na Na Na Na Na Na Sb Ta, ×2, 13.54, +49.5
Na Na Na Na Na V Na Na Na Sb Na Na Na Na Na Na Na Ta, ×2, 13.50, +43.6
Na Na Ta Na Sb Na Na Na Na Na Na V Na Na Na Na Na Na, ×2, 13.97, +54.4
V Na Ta Na Na Na Na Na Na Na Na Na Na Na Sb Na Na Na, ×2, 13.82, +53.1
Na Ta Sb Na Na Na Na Na Na Na Na V Na Na Na Na Na Na, ×2, 13.93, +50.7
Na Na Na Na Na V Na Na Na Na Na Na Na Na Na Na Sb Ta, ×2, 13.49, +46.0
Na Na Na Na Na Sb Na Na Na Na Na Na Na V Na Na Ta Na, ×2, 13.48, +54.7
Na Na Sb Na Na Na Na Na V Na Na Na Na Na Ta Na Na Na, ×2, 13.96, +54.8
Na Na Na Na Sb Na Ta Na V Na Na Na Na Na Na Na Na Na, ×2, 13.84, +39.2, left the framework
V Na Na Na Ta Na Sb Na Na Na Na Na Na Na Na Na Na Na, ×2, 13.94, +61.2
Na Na V Na Sb Na Na Na Na Na Na Ta Na Na Na Na Na Na, ×2, 13.54, +64.7
Na Na Na Na Na Na Na V Na Na Ta Na Na Na Na Na Sb Na, ×2, 13.56, +57.8
Na Na Na Na V Na Ta Na Na Na Na Sb Na Na Na Na Na Na, ×2, 13.92, +49.4
Na Na Na Na V Na Sb Na Na Na Na Ta Na Na Na Na Na Na, ×2, 13.95, +49.3
Na Na V Na Ta Na Na Na Na Na Na Sb Na Na Na Na Na Na, ×2, 13.53, +65.4
Na Na Na Na Na Ta Na Na Na V Na Na Na Na Na Na Na Sb, ×2, 13.49, +43.6
Na Na Na Na Sb Na V Na Na Na Na Ta Na Na Na Na Na Na, ×2, 13.78, +53.6
Na Na Na Na Na Ta Na Na Na Na Na Na Na Na Na Na V Sb, ×2, 13.48, +46.7
Na Na Na Na Na Na Na Na Na Na Na Sb V Na Ta Na Na Na, ×2, 13.86, +54.5
Na Na Na Na Na Na Na Na Na Na Na Ta V Na Sb Na Na Na, ×2, 13.85, +51.5
V Ta Na Na Na Na Sb Na Na Na Na Na Na Na Na Na Na Na, ×2, 13.93, +48.3
Na Ta Na Na Na Na Sb Na V Na Na Na Na Na Na Na Na Na, ×2, 13.89, +54.3
Na Na Na Na Na Na Ta Na Na Na Na Sb Na Na V Na Na Na, ×2, 13.49, +61.5
Na Na Na Na Na Na Sb Na Na Na Na V Na Na Ta Na Na Na, ×2, 14.00, +50.4
Na Ta Na Na Na Na V Na Na Na Na Sb Na Na Na Na Na Na, ×2, 13.85, +48.7
Na Na Na Na Na Na Na Na Na Na Na Na Na Na Na Sb Ta V, ×2, 13.51, +41.4
Na Na Sb Na Ta Na Na Na Na Na Na V Na Na Na Na Na Na, ×2, 13.90, +47.9, left the framework
Na Na Ta Na V Na Na Na Na Na Na Sb Na Na Na Na Na Na, ×2, 13.76, +48.6
Na Na Na Ta Na V Na Na Na Na Na Na Na Na Na Na Na Sb, ×2, 13.54, +52.2
V Na Ta Na Sb Na Na Na Na Na Na Na Na Na Na Na Na Na, ×2, 13.91, +38.5, left the framework
Na Na Ta Na Sb Na Na Na V Na Na Na Na Na Na Na Na Na, ×2, 13.84, +38.4, left the framework
Na Na Sb Na V Na Na Na Na Na Na Ta Na Na Na Na Na Na, ×2, 13.76, +47.1
Na Na V Na Na Na Na Na Na Na Na Sb Na Na Ta Na Na Na, ×2, 13.47, +64.5
Na Na Na Sb Na Ta Na Na Na Na Na Na Na V Na Na Na Na, ×2, 13.65, +62.4
Na Na Na Na Sb Na Ta Na Na Na Na V Na Na Na Na Na Na, ×2, 13.98, +56.7, left the framework
Na Na Na Na Ta Na Sb Na Na Na Na V Na Na Na Na Na Na, ×2, 13.98, +55.5, left the framework
Na Ta Sb Na Na Na Na Na V Na Na Na Na Na Na Na Na Na, ×2, 13.98, +52.4
V Ta Sb Na Na Na Na Na Na Na Na Na Na Na Na Na Na Na, ×2, 13.89, +38.2, left the framework
Na Na Na Na Na Na Na Na Sb Na Na Na Ta Na V Na Na Na, ×2, 13.58, +64.2
Ta Na Na Na V Na Na Na Na Na Na Na Sb Na Na Na Na Na, ×2, 13.99, +57.6
Na Na Na Na Na Sb Na Na Na Na Na Na Na Na Na Na Ta V, ×2, 13.46, +46.3
Na Na Na Na Na Na Na Na Na Ta Na Na Na V Na Sb Na Na, ×2, 13.55, +58.5
Na Na Ta Na Na Na Na Na Na Na Na Sb Na Na V Na Na Na, ×2, 13.43, +61.6
Na Na Na Na Na Na Na V Na Na Na Na Na Na Na Na Ta Sb, ×2, 13.51, +48.6
Na Na Na Na Na Na Na Sb Na Na Na Na Na Na Na Na Ta V, ×2, 13.52, +50.0
Na Ta Na Na Na Na Na Na Na Na Na Sb V Na Na Na Na Na, ×2, 13.81, +48.8
Na Na Sb Na Na Na Na Na Na Na Na Ta Na Na V Na Na Na, ×2, 13.42, +60.8
Na Na Na Na Na Na Na Na Na Na Na Na Na V Na Ta Sb Na, ×2, 13.49, +45.9
Na Na Na Na Na Na Na Na Na Sb Na Na Na V Na Ta Na Na, ×2, 13.56, +58.7
V Na Na Na Na Na Sb Na Na Na Na Na Na Na Ta Na Na Na, ×2, 13.88, +42.0, left the framework
Na Na Na Na Na Na Sb Na V Na Na Na Na Na Ta Na Na Na, ×2, 13.95, +53.6
V Na Sb Na Ta Na Na Na Na Na Na Na Na Na Na Na Na Na, ×2, 13.86, +38.6, left the framework
Na Ta Na Na Na Na Sb Na Na Na Na V Na Na Na Na Na Na, ×2, 14.15, +55.1
Na Na Na Na Na V Na Na Na Na Na Na Na Na Na Na Ta Sb, ×2, 13.47, +45.7
Na Na Na Na Na Na V Na Na Na Na Sb Na Na Ta Na Na Na, ×2, 13.93, +56.8
Sb Na Na Na V Na Na Na Na Na Na Na Ta Na Na Na Na Na, ×2, 13.95, +58.7
Sb Na Na Na Ta Na V Na Na Na Na Na Na Na Na Na Na Na, ×2, 14.12, +65.0, left the framework
Na Na Na Sb Na Na Na V Na Na Ta Na Na Na Na Na Na Na, ×2, 13.50, +55.3
Na Na Na Na Na Ta Na Na Na Sb Na Na Na Na Na Na Na V, ×2, 13.44, +44.5
Ta V Sb Na Na Na Na Na Na Na Na Na Na Na Na Na Na Na, ×2, 13.78, +44.5
Na Na Na Sb Na V Na Na Na Na Na Na Na Na Na Na Na Ta, ×2, 13.57, +53.6
Na Na Sb Na V Na Na Na Ta Na Na Na Na Na Na Na Na Na, ×2, 13.86, +46.4
Na Na Na Sb Na Na Na V Na Na Na Na Na Na Na Na Na Ta, ×2, 13.50, +43.7
Na Na Na Na Na Na Na Na Na Na Na Na Na Na Na Ta V Sb, ×2, 13.51, +40.7
Na V Na Na Na Na Ta Na Sb Na Na Na Na Na Na Na Na Na, ×2, 14.05, +57.8, left the framework
Na Na Na Na Na Na Na Na Na Na V Na Na Na Na Ta Sb Na, ×2, 13.50, +45.9
Na Na Na Na Na Na Na Na V Na Na Na Ta Na Sb Na Na Na, ×2, 14.06, +53.1
Na Na Na Na Sb Na Na Na Ta Na Na Na V Na Na Na Na Na, ×2, 13.93, +51.3, left the framework
Ta Na Na Na Sb Na Na Na Na Na Na Na V Na Na Na Na Na, ×2, 13.93, +61.9, left the framework
Sb Na Na Na Na Na Ta Na Na Na Na Na Na Na V Na Na Na, ×2, 13.46, +63.3
Na Na Na V Na Na Na Ta Na Na Na Na Na Na Na Na Na Sb, ×2, 13.49, +43.5
Na Na Na Na Na Na Na Sb Na V Na Na Na Na Na Na Na Ta, ×2, 13.52, +48.7
Ta Na Sb Na Na Na Na Na Na Na Na Na Na Na V Na Na Na, ×2, 13.44, +62.9
Ta Na Na Na Na Na V Na Na Na Na Na Na Na Sb Na Na Na, ×2, 13.90, +52.2, left the framework
Na Na Na Na Na Na V Na Ta Na Na Na Na Na Sb Na Na Na, ×2, 13.98, +47.3, left the framework
Na Na Na Na Na Na Na Sb Na Na Na Na Na Na Na Na V Ta, ×2, 13.56, +50.5
Na Na Na Na Na Na Na Ta Na Na Na Na Na Na Na Na Sb V, ×2, 13.53, +50.7
Na Na V Na Sb Na Na Na Ta Na Na Na Na Na Na Na Na Na, ×2, 13.57, +62.9
Na Na Na Na Na Na Na Na Na Na Na Na Na Na Na V Sb Ta, ×2, 13.51, +39.3
Na Na Na Na Na Na V Ta Na Na Na Na Na Na Sb Na Na Na, ×2, 14.42, +63.7, left the framework
Na Na Na Na Na Ta Na Na Na Sb Na Na Na V Na Na Na Na, ×2, 13.51, +56.8
Na Na Na Na Na Ta Na Na Na Na Na Na Na V Na Na Sb Na, ×2, 13.49, +54.7
Na Na Ta Na V Na Na Na Sb Na Na Na Na Na Na Na Na Na, ×2, 13.85, +47.3
Na Na Na Na Na V Na Na Na Na Sb Na Na Na Na Na Ta Na, ×2, 13.64, +63.5
Na Na Na Na Na V Na Na Na Sb Na Na Na Ta Na Na Na Na, ×2, 13.50, +55.4
Na Na Na Na Na Na Na V Na Na Na Na Na Ta Na Na Sb Na, ×2, 13.54, +48.1
Ta Na Na Na Na Na Sb Na Na Na Na Na Na Na V Na Na Na, ×2, 13.50, +62.0
Na Na Na Na Na Na Na Na Na Na Ta Na Na Na Na V Sb Na, ×2, 13.45, +43.8
Ta V Na Na Na Na Sb Na Na Na Na Na Na Na Na Na Na Na, ×2, 13.92, +47.3
Na V Na Na Na Na Sb Na Ta Na Na Na Na Na Na Na Na Na, ×2, 14.05, +56.4, left the framework
Na Na Na Na Na Na V Na Sb Na Na Na Na Na Ta Na Na Na, ×2, 14.02, +49.9, left the framework
Na Na Na Na Sb Na V Na Ta Na Na Na Na Na Na Na Na Na, ×2, 14.10, +54.4
Ta Na Na Na Sb Na V Na Na Na Na Na Na Na Na Na Na Na, ×2, 13.91, +35.9, left the framework
Ta Na Na Na V Na Sb Na Na Na Na Na Na Na Na Na Na Na, ×2, 13.81, +32.8, left the framework
Na Na Na Na V Na Sb Na Ta Na Na Na Na Na Na Na Na Na, ×2, 14.00, +51.5
Na Na Na Na Na V Na Na Na Ta Na Na Na Sb Na Na Na Na, ×2, 13.50, +55.9

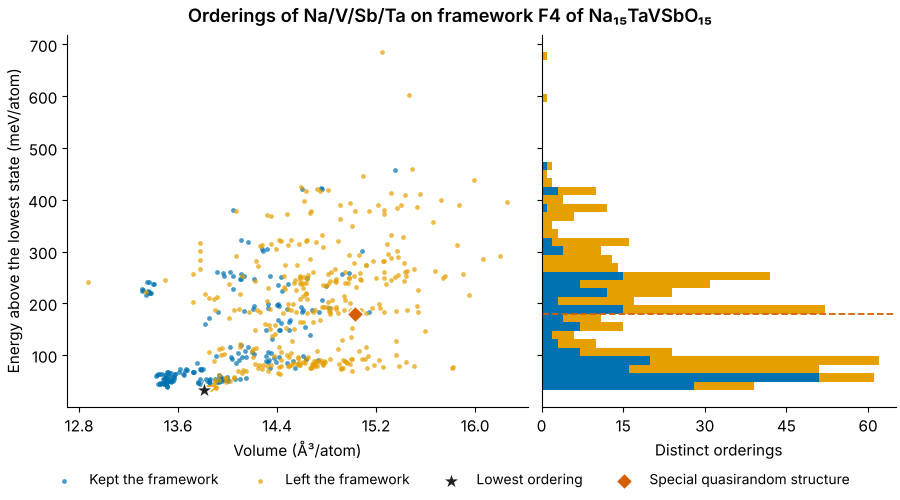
A sample of 543 orderings of Na/V/Sb/Ta in the 33-atom cell of framework F4, weighted towards low energies, lies from +32.8 to +686.1 meV/atom once relaxed. The special quasirandom structure lies at +179.0. In 342 the atoms left the framework.
